# Photoelasticity: Ag4B2OF8, polymorph S38

The nominal charges in Ag4B2OF8 are Ag +1, B +3, O -2 and F -1.

The modes are from r²SCAN+rVV10, and the response to a field from r²SCAN, in our DFT code.

A strain changes the refractive indices. The photoelastic tensor p is the slope of the inverse of ε∞ against the strain.

The relaxed cell was strained in each of the six ways, in both senses, with the atoms held at their fractional places. The stress in GPa, positive in tension, and the forces in eV/Å are from r²SCAN+rVV10 on a mesh of 6×6×4 k-points. ε∞ is from r²SCAN on a mesh of 4×4×3. That was only the starting mesh: at a gap of 1.38 eV our DFT code was left to choose the final one, which needn't settle ε∞ itself, and a finer start needn't end on a finer mesh. Shears are engineering strains, and tensors are listed as xx, yy, zz, yz, xz and xy. Our DFT code returned:

```
strain xx +1%
stress 1.6825 0.7508 0.7114 0.0277 0.0085 -0.1334
ε∞ 2.882527 2.922076 2.745412 0.010214 0.010710 0.008382
B1 0.02685 -0.02644 -0.07784
B2 0.08308 -0.05942 0.05884
B3 -0.08308 0.05942 -0.05884
B4 -0.02685 0.02644 0.07784
O1 -0.02473 -0.01507 -0.08576
O2 0.02473 0.01507 0.08576
F1 0.01717 0.04086 0.02867
F2 -0.02019 0.02646 -0.02631
F3 0.02019 -0.02646 0.02631
F4 -0.01717 -0.04086 -0.02867
F5 0.00659 0.00418 -0.01132
F6 -0.00347 0.01667 0.01373
F7 0.11006 -0.03436 -0.07424
F8 0.15226 -0.04782 0.09173
F9 -0.15226 0.04782 -0.09173
F10 -0.11006 0.03436 0.07424
F11 -0.27082 0.06985 0.07527
F12 -0.34190 0.06413 -0.05620
F13 0.34190 -0.06413 0.05620
F14 0.27082 -0.06985 -0.07527
F15 0.00347 -0.01667 -0.01373
F16 -0.00659 -0.00418 0.01132
Ag1 -0.00431 0.00701 -0.02585
Ag2 0.00431 -0.00701 0.02585
Ag3 0.00000 0.00000 0.00000
Ag4 0.00000 0.00000 0.00000
Ag5 0.00722 0.01169 -0.01991
Ag6 -0.00489 0.01363 0.01562
Ag7 0.00489 -0.01363 -0.01562
Ag8 -0.00722 -0.01169 0.01991

strain xx -1%
stress -1.7904 -0.8072 -0.7528 -0.0282 -0.0116 0.1567
ε∞ 2.904643 2.944526 2.764772 0.009709 0.010727 0.007870
B1 -0.03579 0.03372 0.08991
B2 -0.10169 0.06443 -0.06561
B3 0.10169 -0.06443 0.06561
B4 0.03579 -0.03372 -0.08991
O1 0.02563 0.01636 0.09073
O2 -0.02563 -0.01636 -0.09073
F1 -0.01701 -0.03848 -0.02598
F2 0.01987 -0.02652 0.02630
F3 -0.01987 0.02652 -0.02630
F4 0.01701 0.03848 0.02598
F5 -0.00440 -0.00597 0.01228
F6 0.00711 -0.01840 -0.01583
F7 -0.11070 0.03788 0.07776
F8 -0.15633 0.05083 -0.09602
F9 0.15633 -0.05083 0.09602
F10 0.11070 -0.03788 -0.07776
F11 0.28681 -0.07804 -0.08403
F12 0.36456 -0.07023 0.06322
F13 -0.36456 0.07023 -0.06322
F14 -0.28681 0.07804 0.08403
F15 -0.00711 0.01840 0.01583
F16 0.00440 0.00597 -0.01228
Ag1 0.00419 -0.00624 0.02729
Ag2 -0.00419 0.00624 -0.02729
Ag3 0.00000 0.00000 0.00000
Ag4 0.00000 0.00000 0.00000
Ag5 -0.00641 -0.01299 0.02076
Ag6 0.00620 -0.01632 -0.01867
Ag7 -0.00620 0.01632 0.01867
Ag8 0.00641 0.01299 -0.02076

strain yy +1%
stress 0.7536 1.7072 0.8068 -0.0202 0.0104 0.1258
ε∞ 2.881579 2.921446 2.747039 0.010429 0.010598 0.006555
B1 -0.02500 -0.02933 0.08065
B2 -0.04141 -0.01270 -0.07975
B3 0.04141 0.01270 0.07975
B4 0.02500 0.02933 -0.08065
O1 -0.00882 -0.00345 -0.11966
O2 0.00882 0.00345 0.11966
F1 0.04931 0.24256 0.09646
F2 0.02074 0.23804 -0.12339
F3 -0.02074 -0.23804 0.12339
F4 -0.04931 -0.24256 -0.09646
F5 0.01610 -0.01120 -0.02263
F6 0.01576 -0.00407 0.02050
F7 0.01646 -0.05034 -0.05876
F8 0.03004 -0.04459 0.06075
F9 -0.03004 0.04459 -0.06075
F10 -0.01646 0.05034 0.05876
F11 -0.05810 0.04631 0.03181
F12 -0.06522 0.03267 -0.02384
F13 0.06522 -0.03267 0.02384
F14 0.05810 -0.04631 -0.03181
F15 -0.01576 0.00407 -0.02050
F16 -0.01610 0.01120 0.02263
Ag1 0.00370 0.00100 -0.01698
Ag2 -0.00370 -0.00100 0.01698
Ag3 0.00000 0.00000 0.00000
Ag4 0.00000 0.00000 0.00000
Ag5 0.01036 0.00317 0.00271
Ag6 0.00691 -0.00183 -0.01261
Ag7 -0.00691 0.00183 0.01261
Ag8 -0.01036 -0.00317 -0.00271

strain yy -1%
stress -0.8044 -1.8180 -0.8550 0.0244 -0.0135 -0.1332
ε∞ 2.905318 2.945318 2.763052 0.009495 0.010860 0.009917
B1 0.02888 0.03103 -0.08900
B2 0.04859 0.01064 0.09003
B3 -0.04859 -0.01064 -0.09003
B4 -0.02888 -0.03103 0.08900
O1 0.00884 0.00533 0.12788
O2 -0.00884 -0.00533 -0.12788
F1 -0.05505 -0.25433 -0.10248
F2 -0.02385 -0.25186 0.13271
F3 0.02385 0.25186 -0.13271
F4 0.05505 0.25433 0.10248
F5 -0.01717 0.01207 0.02423
F6 -0.01663 0.00568 -0.02234
F7 -0.01463 0.05244 0.06013
F8 -0.02926 0.04408 -0.06140
F9 0.02926 -0.04408 0.06140
F10 0.01463 -0.05244 -0.06013
F11 0.05739 -0.04571 -0.03391
F12 0.06199 -0.02877 0.02460
F13 -0.06199 0.02877 -0.02460
F14 -0.05739 0.04571 0.03391
F15 0.01663 -0.00568 0.02234
F16 0.01717 -0.01207 -0.02423
Ag1 -0.00479 0.00049 0.01846
Ag2 0.00479 -0.00049 -0.01846
Ag3 0.00000 0.00000 0.00000
Ag4 0.00000 0.00000 0.00000
Ag5 -0.01033 -0.00310 -0.00186
Ag6 -0.00646 0.00028 0.01108
Ag7 0.00646 -0.00028 -0.01108
Ag8 0.01033 0.00310 0.00186

strain zz +1%
stress 0.7103 0.8015 1.7977 0.0099 -0.0181 -0.0777
ε∞ 2.883169 2.923349 2.748443 0.009969 0.009945 0.006800
B1 -0.02154 0.02848 0.01190
B2 -0.04976 0.04159 0.01448
B3 0.04976 -0.04159 -0.01448
B4 0.02154 -0.02848 -0.01190
O1 0.00492 0.01662 -0.17769
O2 -0.00492 -0.01662 0.17769
F1 0.04058 0.09070 0.13699
F2 0.02027 0.08537 -0.17009
F3 -0.02027 -0.08537 0.17009
F4 -0.04058 -0.09070 -0.13699
F5 0.01251 -0.00337 0.03538
F6 0.02113 -0.01062 -0.03309
F7 0.07573 -0.03408 -0.26944
F8 0.08369 -0.03971 0.21753
F9 -0.08369 0.03971 -0.21753
F10 -0.07573 0.03408 0.26944
F11 -0.06237 0.02290 0.06996
F12 -0.03873 0.02398 -0.02533
F13 0.03873 -0.02398 0.02533
F14 0.06237 -0.02290 -0.06996
F15 -0.02113 0.01062 0.03309
F16 -0.01251 0.00337 -0.03538
Ag1 -0.00207 -0.00097 -0.01254
Ag2 0.00207 0.00097 0.01254
Ag3 0.00000 0.00000 0.00000
Ag4 0.00000 0.00000 0.00000
Ag5 0.00891 0.00840 0.00773
Ag6 0.00552 0.00559 0.03644
Ag7 -0.00552 -0.00559 -0.03644
Ag8 -0.00891 -0.00840 -0.00773

strain zz -1%
stress -0.7540 -0.8604 -1.9225 -0.0110 0.0181 0.0855
ε∞ 2.903934 2.943497 2.761409 0.009897 0.011560 0.009458
B1 0.02767 -0.02852 -0.00717
B2 0.05778 -0.04995 -0.02360
B3 -0.05778 0.04995 0.02360
B4 -0.02767 0.02852 0.00717
O1 -0.00566 -0.01910 0.17180
O2 0.00566 0.01910 -0.17180
F1 -0.04204 -0.09356 -0.13610
F2 -0.02238 -0.09103 0.17578
F3 0.02238 0.09103 -0.17578
F4 0.04204 0.09356 0.13610
F5 -0.01445 0.00250 -0.04305
F6 -0.02378 0.01193 0.03964
F7 -0.08225 0.03985 0.28598
F8 -0.09018 0.04291 -0.22576
F9 0.09018 -0.04291 0.22576
F10 0.08225 -0.03985 -0.28598
F11 0.06254 -0.02349 -0.06922
F12 0.03540 -0.02255 0.02540
F13 -0.03540 0.02255 -0.02540
F14 -0.06254 0.02349 0.06922
F15 0.02378 -0.01193 -0.03964
F16 0.01445 -0.00250 0.04305
Ag1 0.00158 0.00287 0.01353
Ag2 -0.00158 -0.00287 -0.01353
Ag3 0.00000 0.00000 0.00000
Ag4 0.00000 0.00000 0.00000
Ag5 -0.00971 -0.00943 -0.01098
Ag6 -0.00543 -0.00833 -0.04360
Ag7 0.00543 0.00833 0.04360
Ag8 0.00971 0.00943 0.01098

strain yz +2%
stress 0.0351 -0.0868 -0.0158 1.1922 0.0671 0.0071
ε∞ 2.894687 2.934065 2.755973 0.014595 0.010345 0.007719
B1 0.15687 0.17897 0.01531
B2 -0.09139 -0.19031 0.09210
B3 0.09139 0.19031 -0.09210
B4 -0.15687 -0.17897 -0.01531
O1 -0.18929 -0.38147 0.05853
O2 0.18929 0.38147 -0.05853
F1 0.00613 0.21255 0.21120
F2 0.01859 -0.27185 0.24055
F3 -0.01859 0.27185 -0.24055
F4 -0.00613 -0.21255 -0.21120
F5 0.02300 -0.02634 0.00765
F6 -0.02153 0.02206 0.01335
F7 0.03191 -0.16628 -0.11242
F8 -0.03943 0.16533 -0.12589
F9 0.03943 -0.16533 0.12589
F10 -0.03191 0.16628 0.11242
F11 -0.01763 0.11404 0.07456
F12 0.00068 -0.07410 0.06035
F13 -0.00068 0.07410 -0.06035
F14 0.01763 -0.11404 -0.07456
F15 0.02153 -0.02206 -0.01335
F16 -0.02300 0.02634 -0.00765
Ag1 -0.02442 -0.01673 -0.00127
Ag2 0.02442 0.01673 0.00127
Ag3 0.00000 0.00000 0.00000
Ag4 0.00000 0.00000 0.00000
Ag5 -0.00413 -0.00433 0.02508
Ag6 -0.00330 -0.00942 0.01728
Ag7 0.00330 0.00942 -0.01728
Ag8 0.00413 0.00433 -0.02508

strain yz -2%
stress -0.0766 0.0022 -0.0571 -1.1900 -0.0686 -0.0008
ε∞ 2.892431 2.932865 2.754734 0.005423 0.011070 0.008475
B1 -0.14920 -0.18349 -0.03072
B2 0.10287 0.17054 -0.07709
B3 -0.10287 -0.17054 0.07709
B4 0.14920 0.18349 0.03072
O1 0.18729 0.37629 -0.02978
O2 -0.18729 -0.37629 0.02978
F1 -0.00842 -0.23266 -0.22732
F2 -0.01686 0.24905 -0.22131
F3 0.01686 -0.24905 0.22131
F4 0.00842 0.23266 0.22732
F5 -0.02461 0.02729 -0.00655
F6 0.02025 -0.02059 -0.01556
F7 -0.03407 0.17593 0.12801
F8 0.03505 -0.15904 0.11337
F9 -0.03505 0.15904 -0.11337
F10 0.03407 -0.17593 -0.12801
F11 0.02075 -0.11877 -0.07866
F12 -0.00139 0.07421 -0.05954
F13 0.00139 -0.07421 0.05954
F14 -0.02075 0.11877 0.07866
F15 -0.02025 0.02059 0.01556
F16 0.02461 -0.02729 0.00655
Ag1 0.02408 0.01845 0.00204
Ag2 -0.02408 -0.01845 -0.00204
Ag3 0.00000 0.00000 0.00000
Ag4 0.00000 0.00000 0.00000
Ag5 0.00405 0.00495 -0.02680
Ag6 0.00234 0.00915 -0.01582
Ag7 -0.00234 -0.00915 0.01582
Ag8 -0.00405 -0.00495 0.02680

strain xz +2%
stress -0.0100 -0.0019 -0.0619 0.0679 1.0101 0.0278
ε∞ 2.893096 2.932849 2.753672 0.008026 0.014311 0.008506
B1 -0.08841 0.19892 -0.02669
B2 0.06309 -0.11789 -0.06285
B3 -0.06309 0.11789 0.06285
B4 0.08841 -0.19892 0.02669
O1 -0.28845 -0.20806 0.03487
O2 0.28845 0.20806 -0.03487
F1 0.08888 0.02570 0.08135
F2 -0.07124 0.00801 0.04888
F3 0.07124 -0.00801 -0.04888
F4 -0.08888 -0.02570 -0.08135
F5 -0.02888 0.02157 0.01587
F6 0.03319 -0.02377 0.03919
F7 -0.16498 0.03934 0.17940
F8 0.17960 -0.03753 0.19746
F9 -0.17960 0.03753 -0.19746
F10 0.16498 -0.03934 -0.17940
F11 0.17905 -0.03018 -0.19514
F12 -0.11598 0.00225 -0.14798
F13 0.11598 -0.00225 0.14798
F14 -0.17905 0.03018 0.19514
F15 -0.03319 0.02377 -0.03919
F16 0.02888 -0.02157 -0.01587
Ag1 -0.02766 -0.04347 0.00198
Ag2 0.02766 0.04347 -0.00198
Ag3 0.00000 0.00000 0.00000
Ag4 0.00000 0.00000 0.00000
Ag5 -0.00035 -0.00632 0.02854
Ag6 -0.00823 0.00165 -0.00292
Ag7 0.00823 -0.00165 0.00292
Ag8 0.00035 0.00632 -0.02854

strain xz -2%
stress -0.0497 -0.0494 0.0101 -0.0677 -1.0081 -0.0143
ε∞ 2.894315 2.934092 2.756947 0.012062 0.007068 0.007555
B1 0.09411 -0.19506 0.04712
B2 -0.05649 0.11604 0.04974
B3 0.05649 -0.11604 -0.04974
B4 -0.09411 0.19506 -0.04712
O1 0.28375 0.20565 -0.02888
O2 -0.28375 -0.20565 0.02888
F1 -0.09017 -0.02937 -0.08420
F2 0.07394 -0.01120 -0.04879
F3 -0.07394 0.01120 0.04879
F4 0.09017 0.02937 0.08420
F5 0.02827 -0.02124 -0.01496
F6 -0.03292 0.02479 -0.03950
F7 0.15866 -0.03259 -0.16467
F8 -0.19073 0.04187 -0.21683
F9 0.19073 -0.04187 0.21683
F10 -0.15866 0.03259 0.16467
F11 -0.16322 0.02486 0.18383
F12 0.12480 -0.00432 0.14843
F13 -0.12480 0.00432 -0.14843
F14 0.16322 -0.02486 -0.18383
F15 0.03292 -0.02479 0.03950
F16 -0.02827 0.02124 0.01496
Ag1 0.02675 0.04424 0.00107
Ag2 -0.02675 -0.04424 -0.00107
Ag3 0.00000 0.00000 0.00000
Ag4 0.00000 0.00000 0.00000
Ag5 0.00174 0.00704 -0.02714
Ag6 0.00948 -0.00267 0.00440
Ag7 -0.00948 0.00267 -0.00440
Ag8 -0.00174 -0.00704 0.02714

strain xy +2%
stress -0.3245 0.2164 -0.1858 0.0036 0.0180 1.0645
ε∞ 2.888626 2.930071 2.752652 0.009561 0.011241 0.007689
B1 -0.08517 -0.11085 0.15513
B2 -0.14401 -0.16273 -0.08401
B3 0.14401 0.16273 0.08401
B4 0.08517 0.11085 -0.15513
O1 -0.03288 -0.02693 -0.14586
O2 0.03288 0.02693 0.14586
F1 0.10131 0.10061 0.01256
F2 0.08685 0.02174 0.02027
F3 -0.08685 -0.02174 -0.02027
F4 -0.10131 -0.10061 -0.01256
F5 -0.01117 0.03281 0.01209
F6 0.00209 0.02338 -0.00704
F7 -0.10161 0.05981 0.04618
F8 -0.12431 0.09990 -0.05088
F9 0.12431 -0.09990 0.05088
F10 0.10161 -0.05981 -0.04618
F11 0.16359 -0.13356 -0.02613
F12 0.15415 -0.14778 0.00872
F13 -0.15415 0.14778 -0.00872
F14 -0.16359 0.13356 0.02613
F15 -0.00209 -0.02338 0.00704
F16 0.01117 -0.03281 -0.01209
Ag1 0.00696 0.00276 -0.00812
Ag2 -0.00696 -0.00276 0.00812
Ag3 0.00000 0.00000 0.00000
Ag4 0.00000 0.00000 0.00000
Ag5 -0.00216 0.01026 0.02117
Ag6 0.00838 0.00631 -0.01828
Ag7 -0.00838 -0.00631 0.01828
Ag8 0.00216 -0.01026 -0.02117

strain xy -2%
stress 0.2549 -0.3014 0.1405 -0.0043 -0.0241 -1.0533
ε∞ 2.898387 2.936778 2.757832 0.010354 0.010188 0.008925
B1 0.08963 0.12554 -0.15626
B2 0.14962 0.18021 0.08805
B3 -0.14962 -0.18021 -0.08805
B4 -0.08963 -0.12554 0.15626
O1 0.03469 0.02948 0.15836
O2 -0.03469 -0.02948 -0.15836
F1 -0.09965 -0.10379 -0.01427
F2 -0.08280 -0.02392 -0.01727
F3 0.08280 0.02392 0.01727
F4 0.09965 0.10379 0.01427
F5 0.00907 -0.03054 -0.00806
F6 -0.00216 -0.02206 0.00335
F7 0.09995 -0.05703 -0.04354
F8 0.11894 -0.09858 0.04650
F9 -0.11894 0.09858 -0.04650
F10 -0.09995 0.05703 0.04354
F11 -0.15553 0.12983 0.02259
F12 -0.14657 0.14570 -0.00534
F13 0.14657 -0.14570 0.00534
F14 0.15553 -0.12983 -0.02259
F15 0.00216 0.02206 -0.00335
F16 -0.00907 0.03054 0.00806
Ag1 -0.00796 -0.00175 0.01005
Ag2 0.00796 0.00175 -0.01005
Ag3 0.00000 0.00000 0.00000
Ag4 0.00000 0.00000 0.00000
Ag5 0.00195 -0.00722 -0.02247
Ag6 -0.00745 -0.00524 0.01645
Ag7 0.00745 0.00524 -0.01645
Ag8 -0.00195 0.00722 0.02247
```

For the strain xx, ε∞ xx has the slope (2.882527 − 2.904643)/0.02 = -1.1058. The slope of the inverse is −ε∞⁻¹ (slope) ε∞⁻¹. Here and for the indices, ε∞ is the unstrained one of the permittivity's run, from a mesh of 4×4×3, whose xx, yy, zz, yz, xz and xy are 2.8910, 2.9310, 2.7536, 0.0100, 0.0107, 0.0085. With the light's pairs xx, yy, zz, yz, xz and xy as rows and the strains as columns, and averaged over the symmetry, p with the atoms held is:

```
 0.132   0.142   0.124  -0.007   0.004   0.029
 0.131   0.139   0.117  -0.003   0.004   0.019
 0.128   0.106   0.085  -0.004   0.011   0.017
-0.004  -0.007  -0.001  -0.028   0.013   0.002
-0.001   0.001   0.009   0.002  -0.023  -0.004
-0.004   0.019   0.015   0.002  -0.003   0.004
```

The strain's forces shift the atoms by the inverse of the force constants times those forces, and the Raman tensors turn the shifts into a further change of ε∞, 4π/V times their product. That adds:

```
 0.086   0.037   0.044  -0.002   0.011   0.014
 0.069   0.086   0.038   0.004   0.010   0.020
 0.096   0.030   0.069   0.007  -0.001   0.001
 0.000  -0.004  -0.007   0.008   0.000   0.002
 0.010  -0.006   0.001   0.006   0.017   0.002
 0.026   0.003  -0.005  -0.007   0.005   0.020
```

So the whole tensor is:

```
 0.218   0.179   0.168  -0.009   0.014   0.043
 0.200   0.225   0.156   0.001   0.013   0.039
 0.224   0.136   0.154   0.003   0.010   0.018
-0.004  -0.010  -0.009  -0.020   0.013   0.005
 0.009  -0.005   0.010   0.008  -0.006  -0.001
 0.022   0.022   0.010  -0.005   0.002   0.023
```

The strain yy was repeated from a mesh of 6×6×4, which returned these values of ε∞ for its two senses:

```
2.880788 2.920868 2.746911 0.010444 0.010565 0.006777
2.904601 2.944785 2.762961 0.009525 0.010824 0.010228
```

Its largest entry is p₂₂ = 0.225. The tests of the frequencies move the ions' part by up to 0.0031, and the Raman tensors' error by up to 0.0010. That repeat moves its column by up to 0.0005. In quadrature, and rounded up, that is ±0.004. The cutoff and the size of the strains weren't tested.

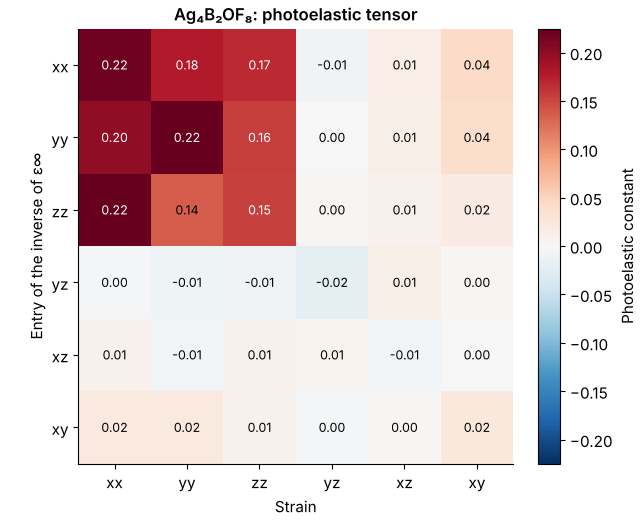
The photoelastic constants of polymorph S38 of Ag4B2OF8, with the atoms free: the change of each entry of the inverse of ε∞ for each strain.

The same stresses and forces give the elastic constants in GPa, with the atoms free:

```
 65.1   54.0   44.7    0.3    0.7    3.3
 54.0   74.8   48.9    0.7   -0.1  -10.7
 44.7   48.9   91.5    2.2    0.3   -7.6
  0.3    0.7    2.2    7.8    1.1   -0.6
  0.7   -0.1    0.3    1.1    9.2   -0.6
  3.3  -10.7   -7.6   -0.6   -0.6   15.2
```

Their inverse gives the strains for a pressure of 1 GPa as -0.6646, -0.6156, -0.4866, 0.1771, 0.0080, -0.5264%. Through p, ε∞ then changes by 0.03020, 0.03159 and 0.02401 along x, y and z, and over 2n that is 0.00888, 0.00922 and 0.00724 in the index for each GPa.

Sound bends light in proportion to n⁶p²/ρv³. The density ρ is 5625 kg/m³, and the speed v of a compression along each axis, taken as √(C/ρ) with that axis's own constant, is 3402, 3647 and 4033 m/s. With the light's polarisation as rows and the sound's direction as columns, the figures in 10⁻¹⁵ s³/kg are:

```
5.21  2.83  1.85
4.55  4.67  1.65
4.72  1.42  1.35
```

That leaves out the coupling to shear waves along an axis of low symmetry.

The error bars are numerical, and rounded up. They leave out the functional's own error, which is usually the larger, and all effects of temperature.

These are this log's own runs. The modes and the unstrained crystal's tensors are from those of the earlier logs, whose wall times name their builds.

```
Our DFT code, r²SCAN+rVV10, the stress and forces of a strained cell: 30 atoms (P-1 at rest), 6×6×4 k-points, 500 eV, 6 s (median of 12 runs) on one NVIDIA H100 GPU
Our DFT code, r²SCAN, ε∞ of a strained cell: 30 atoms (P-1 at rest), 4×4×3 k-points, 500 eV, 114 s (median of 12 runs) on one NVIDIA H100 GPU; the unmoved cell's ε∞ took 8 s, but in a newer build
Our DFT code, r²SCAN, ε∞ of a strained cell, from a finer mesh: 30 atoms (P-1 at rest), 6×6×4 k-points, 500 eV, 4.3 min (median of 2 runs) on one NVIDIA H100 GPU
```
